# The vibrations of TbPrHf2F14

The nominal charges in TbPrHf2F14 are Tb +3, Pr +3, Hf +4 and F -1. These are the harmonic vibrations of its low states, in a learned interatomic potential.

## S1, at 0.0 meV/atom

Harmonic phonons, in a supercell of 72 atoms: the mean frequency is 7.68 THz and the highest 19.72 THz.
This small supercell only interpolates most wave vectors, so imaginary modes in it are weak evidence of instability. They came out at q = (0, 0.5, 0), 1.11i THz (its cell is too large to follow); q = (0, 0.5, 0.5), 0.85i THz (its cell is too large to follow).
On the mesh, 0.6% of the modes came out below 0.3i THz. Imaginary modes count as real in what follows.
The zero-point energy is 47.7 meV/atom. The vibrational free energy is 4.4 meV/atom at 300 K and -260.1 at 900 K, with entropies of 3.33 and 6.41 k per atom.

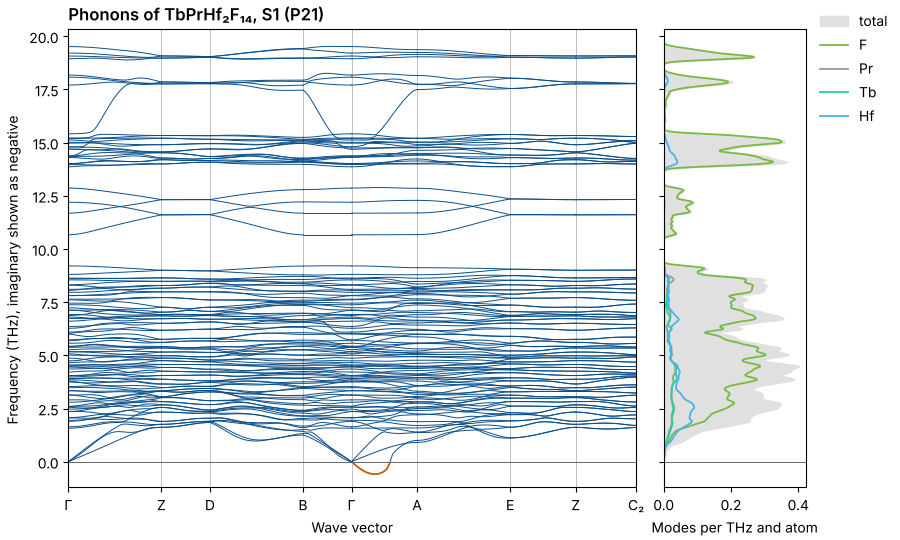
The phonon dispersion of S1, the lowest state, and its density of states by element, from finite displacements in a supercell of 576 atoms in the learned potential, with no splitting of longitudinal and transverse optical modes at Γ. A branch dips to 0.58i THz, but only where it is interpolated: at the wave vectors that the supercell holds, none is imaginary. The search's smaller supercell had given 1.11i THz at q = (0, 0.5, 0), which this one doesn't bear out. The top tenth of the frequency range, which ends near 19.6 THz, is 97% F by kinetic energy, and the lowest 15% of the modes are 50% F and 30% Hf.

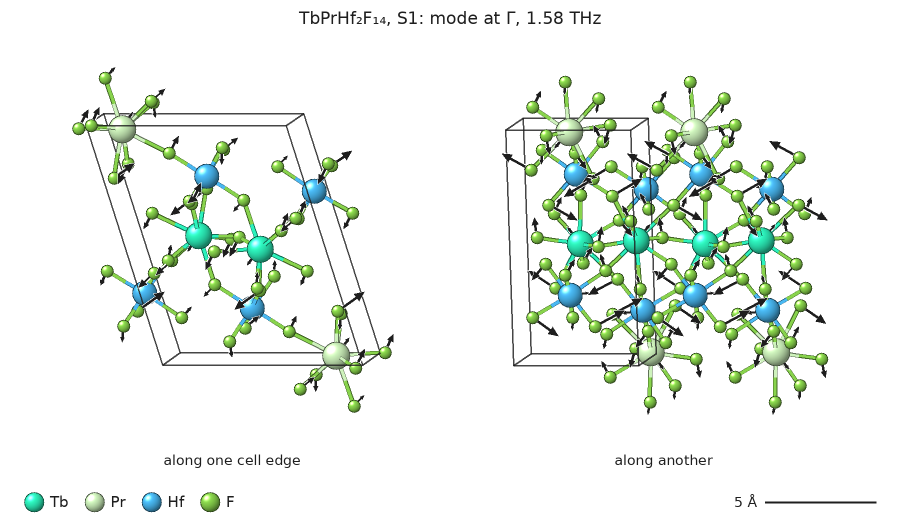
The lowest optical mode at Γ, in S1: 1.58 THz (53 cm⁻¹). By kinetic energy it is 66% F and 17% Hf. The arrows give the atoms' displacements, much enlarged and seen along two edges of the cell. Those under 15% of the largest are left out.

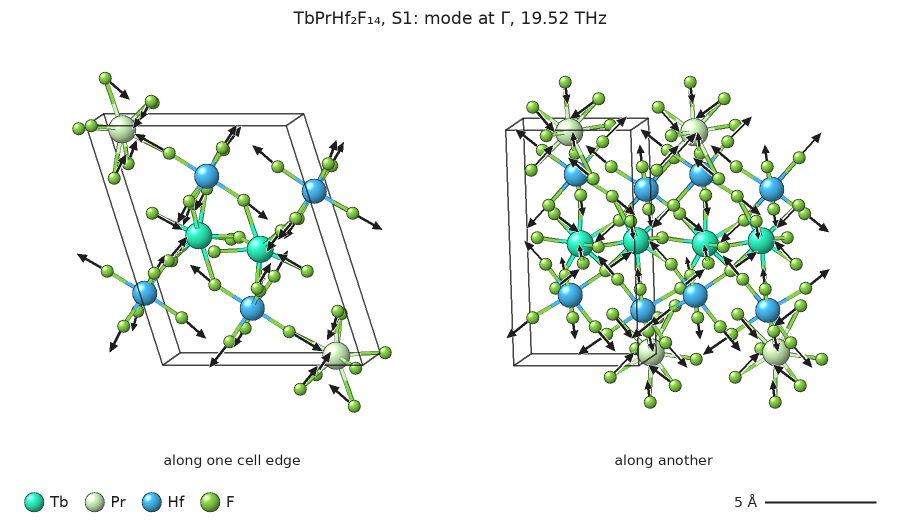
The highest mode at Γ, in S1: 19.52 THz (651 cm⁻¹). By kinetic energy it is 100% F. The arrows give the atoms' displacements, much enlarged and seen along two edges of the cell. Those under 15% of the largest are left out.

## S16, at +5.9 meV/atom

Harmonic phonons, in a supercell of 72 atoms: the mean frequency is 8.06 THz and the highest 19.02 THz.
This small supercell only interpolates most wave vectors, so imaginary modes in it are weak evidence of instability. They came out at q = (0.5, 0.5, 0), 1.02i THz (its cell is too large to follow); q = (0, 0.5, 0.5), 0.92i THz (its cell is too large to follow); q = (0.5, 0.5, 0.5), 0.43i THz (its cell is too large to follow); q = (0.5, 0, 0), 0.38i THz (its cell is too large to follow).
On the mesh, 0.5% of the modes came out below 0.3i THz. Imaginary modes count as real in what follows.
The zero-point energy is 50.1 meV/atom. The vibrational free energy is 11.5 meV/atom at 300 K and -239.4 at 900 K, with entropies of 3.07 and 6.15 k per atom.

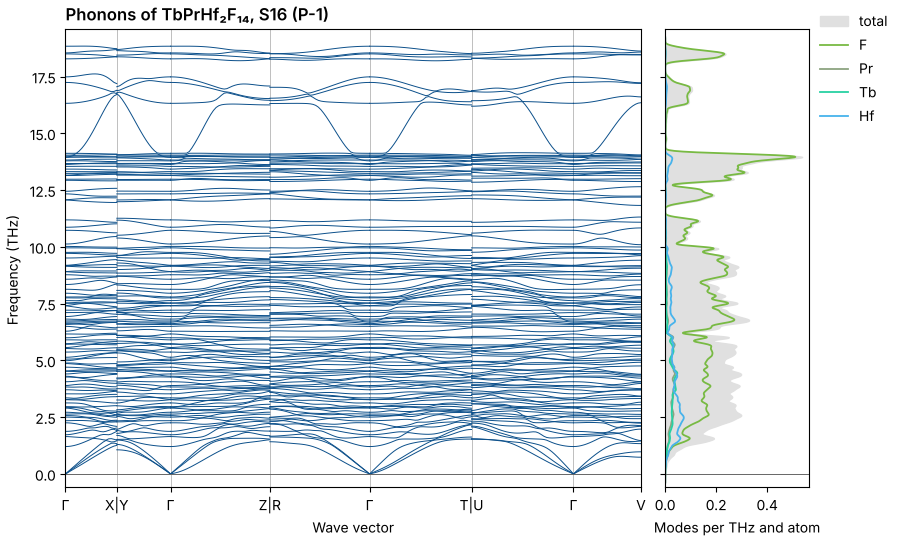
The phonon dispersion of S16, at +5.9 meV/atom, and its density of states by element, from finite displacements in a supercell of 576 atoms in the learned potential, with no splitting of longitudinal and transverse optical modes at Γ. No branch is imaginary. The search's smaller supercell had given 1.02i THz at q = (0.5, 0.5, 0), which this one doesn't bear out. The top tenth of the frequency range, which ends near 18.9 THz, is 97% F by kinetic energy, and the lowest 15% of the modes are 52% F and 27% Hf.

## S17, at +6.1 meV/atom

Harmonic phonons, in a supercell of 108 atoms: the mean frequency is 7.65 THz and the highest 19.57 THz.
Unstable at q = (0, 0, 0.5), 0.69i THz (its cell is too large to follow); q = (0, 0.5, 0.5), 0.65i THz (its cell is too large to follow); q = (0, 0.5, 0), 0.65i THz (its cell is too large to follow); q = (0, 0, 0), 0.50i THz.
Following a mode lowered the energy by 3.8 meV/atom, so this is a saddle point.
On the mesh, 0.3% of the modes came out below 0.3i THz. Imaginary modes count as real in what follows.
The zero-point energy is 47.5 meV/atom. The vibrational free energy is 4.0 meV/atom at 300 K and -261.5 at 900 K, with entropies of 3.35 and 6.43 k per atom.

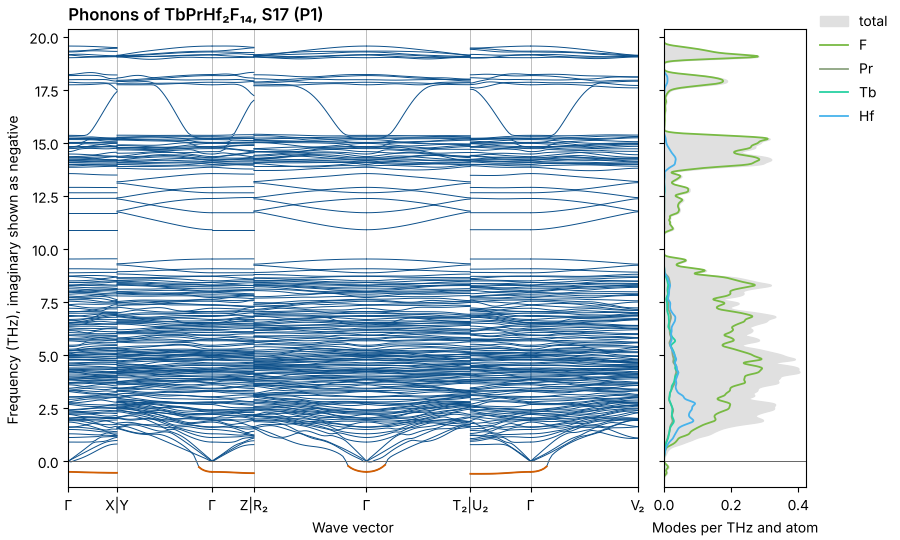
The phonon dispersion of S17, at +6.1 meV/atom, and its density of states by element, from finite displacements in a supercell of 864 atoms in the learned potential, with no splitting of longitudinal and transverse optical modes at Γ. Branches fall to 0.59i THz, and 0.1% of all modes lie below 0.3i THz, so it is dynamically unstable. The top tenth of the frequency range, which ends near 19.6 THz, is 97% F by kinetic energy.

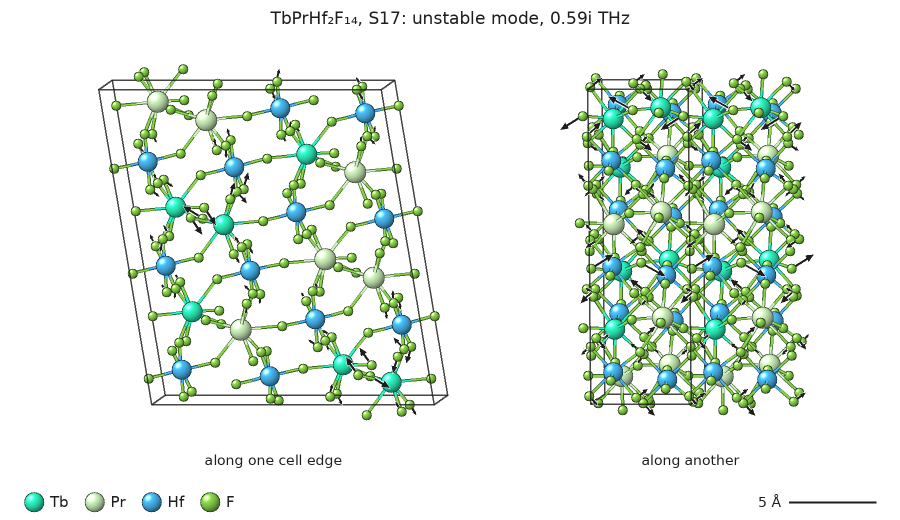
The softest mode of S17 among the wave vectors that the supercell holds, 0.59i THz at q = (0, 0.5, 0.5) in the primitive cell's axes, which is 93% F by kinetic energy. Moved along it and relaxed, the structure fell by 1.9 meV/atom. The arrows give the atoms' displacements, much enlarged and seen along two edges of the cell. Those under 15% of the largest are left out.
